# Polymorphs under pressure: Na4SrTe2F2, polymorph F1

The nominal charges in Na4SrTe2F2 are Na +1, Sr +2, Te -2 and F -1.

## The polymorphs of Na4SrTe2F2 under pressure

Pressure favours the denser polymorph, since its free energy rises at a rate equal to its volume. All are counted from F1, which has the lowest free energy at 300 K among those calculated in DFT, though it need not have the lowest static energy. To first order, one that lies ΔF above it and differs in volume by ΔV overtakes it at P = −ΔF/ΔV, where one GPa times one Å³ is 6.2415 meV. The static energy ΔE gives a second estimate, without vibrations or the orderings' entropy.

No new runs are needed for this. A static energy is that of the polymorph's lowest state, as it was relaxed for the ranking in r²SCAN+rVV10, with no spin–orbit coupling, and a volume is the mean over its states by their shares at 300 K. The free energies are those of the polymorphs' ranking, which adds the learned potential's harmonic vibrations and the orderings' entropy to DFT's energies. A relaxation settles a volume only roughly, so a ΔV within a chosen 0.5%, here 0.11 Å³/atom, is taken to leave the crossing unresolved.

| polymorph | volume (Å³/atom) | ΔV (Å³/atom) | ΔF at 300 K (meV/atom) | static ΔE (meV/atom) | crossing at 300 K (GPa) | static crossing (GPa) |
| --- | --- | --- | --- | --- | --- | --- |
| F1 | 21.991 | 0.000 | 0.00 | 0.00 | — | — |
| F2 | 22.234 | +0.243 | +5.13 | +8.87 | none | none |
| S40 | 22.277 | +0.286 | +21.06 | +24.03 | none | none |
| S202 | 23.291 | +1.300 | +33.74 | +38.67 | none | none |
| S134 | 24.415 | +2.424 | +36.60 | +40.61 | none | none |
| S164 | 24.769 | +2.778 | +42.61 | +45.94 | none | none |

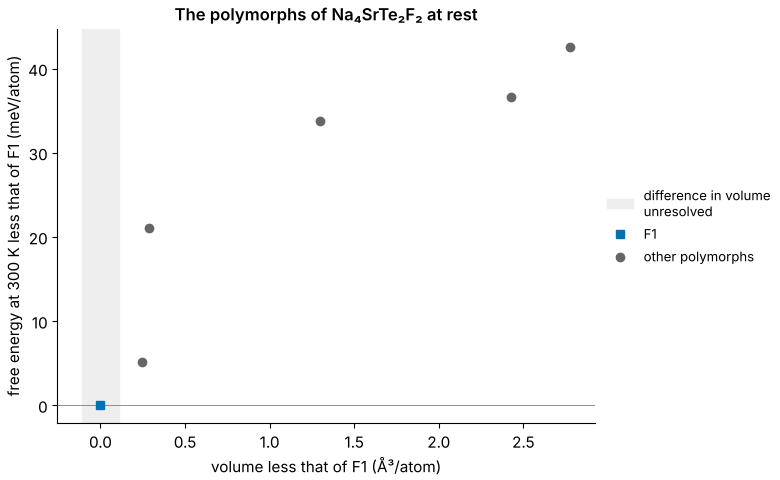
Each polymorph's free energy at 300 K against its static volume, both counted from those of F1. Pressure favours the points to the left.

First order neglects that two polymorphs may compress differently, so it holds only at a pressure that is small beside the bulk modulus. That of F1 is 37.8 GPa, and the order is followed to a fifth of it, 7.6 GPa. No polymorph that is more than 0.5% denser overtakes F1 at 300 K up to 7.6 GPa.

### Beyond first order

F1 and F2 have equations of state, so each one's static enthalpy is its energy at rest plus the integral of V over P along its fitted Birch–Murnaghan curve. Their energies were calculated again for those runs, for their main orderings, with their own k-meshes and in r²SCAN+rVV10, so the differences need not be those of the first table. VASP's energies of the unstrained cells, in eV, are:

```
F1, 18 atoms
   1 F= -.21624905E+03 E0= -.21624905E+03  d E =-.124609E-16
F2, 54 atoms
   1 F= -.64827667E+03 E0= -.64827667E+03  d E =-.703823E-30
```

With the fits, they give:

| polymorph | energy relative to F1 (meV/atom) | volume (Å³/atom) | K (GPa) | K′ | fitted up to (GPa) |
| --- | --- | --- | --- | --- | --- |
| F1 | 0.00 | 21.967 | 37.8 ± 0.1 | 4.39 | 5.01 |
| F2 | +8.71 | 22.152 | 35.1 ± 0.2 | 4.87 | 4.00 |

In meV per atom, the integrals and the enthalpies are:

|  | 0 GPa | 0.25 GPa | 0.5 GPa | 1 GPa | 2 GPa | 3 GPa |
| --- | --- | --- | --- | --- | --- | --- |
| integral for F1 | 0.0 | 34.2 | 68.1 | 135.4 | 267.6 | 396.9 |
| integral for F2 | 0.0 | 34.4 | 68.7 | 136.4 | 269.4 | 399.5 |
| enthalpy of F2 relative to F1 | 8.7 | 9.0 | 9.3 | 9.7 | 10.5 | 11.2 |

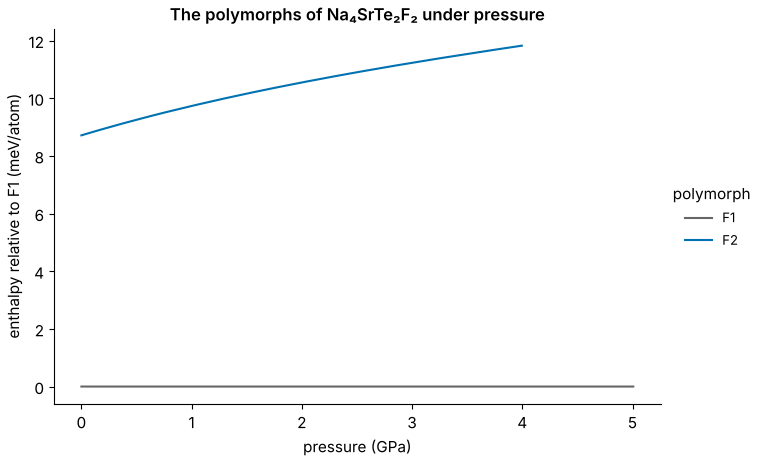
The static enthalpy of each polymorph that has an equation of state, relative to that of F1, up to the highest pressure that was fitted for both.

Without vibrations, F2 is above F1 at every pressure from 0 to 4.00 GPa. Its thermal term is its ΔF less the static difference between the two main orderings in the polymorphs' ranking, 5.13 − 8.87 = -3.74 meV per atom, which puts it at +4.97 at 300 K and no pressure. With that term held fixed, F2 is above F1 at every pressure from 0 to 4.00 GPa.

### How far to trust it

The thermal terms are the learned potential's and harmonic, which is poor for a polymorph with soft modes, and nothing here measures their error. The volumes are static ones at rest, so thermal expansion is left out. Only polymorphs that were calculated in DFT are compared, so a denser one that is high at rest would be missed, and so would decomposition into other compounds.
